# The orderings of Na4SrTe2F2 on framework F2

The nominal charges in Na4SrTe2F2 are Na +1, Sr +2, Te -2 and F -1. This lists ways in which its elements can be arranged on one framework, each relaxed, atoms and cell together. These energies come from a learned interatomic potential, not from DFT, and are for static structures at zero pressure.

Framework F2 was taken from state S3. In its cell of 54 atoms, Na and Sr share sites, which gives 593775 arrangements. With the shared sites taken as alike it has space group Pm, and 2 symmetry operations map the cell on itself. 1090 distinct ones were relaxed. A lattice cluster expansion proposed most of them, by importance sampling, but every energy is the potential's own. In 112 the atoms left the framework as they relaxed.

The mean cell, in Å and degrees: a 4.647, b 13.871, c 19.965, α 103.4, β 90.0, γ 90.0
Its other atoms, in fractional coordinates:
Te 0.000 0.622 0.817
Te 0.500 0.391 0.621
Te 0.500 0.311 0.375
Te 0.500 0.560 0.128
Te 0.000 0.291 0.823
Te 0.500 0.059 0.623
Te 0.500 0.976 0.378
Te 0.500 0.228 0.128
Te 0.000 0.957 0.823
Te 0.500 0.723 0.621
Te 0.500 0.643 0.376
Te 0.500 0.897 0.133
F 0.000 0.351 0.001
F 0.500 0.826 0.937
F 0.000 0.185 0.493
F 0.000 0.435 0.253
F 0.000 0.012 0.003
F 0.500 0.494 0.932
F 0.000 0.850 0.492
F 0.000 0.105 0.255
F 0.000 0.689 0.997
F 0.500 0.164 0.934
F 0.000 0.516 0.496
F 0.000 0.769 0.254
The shared sites:
1 0.500 0.787 0.806
2 0.000 0.237 0.666
3 0.500 0.680 0.974
4 0.500 0.186 0.504
5 0.000 0.830 0.952
6 0.500 0.432 0.242
7 0.000 0.596 0.237
8 0.000 0.144 0.372
9 0.000 0.389 0.113
10 0.000 0.353 0.509
11 0.500 0.455 0.806
12 0.000 0.906 0.670
13 0.500 0.344 0.969
14 0.500 0.854 0.512
15 0.000 0.512 0.951
16 0.500 0.104 0.243
17 0.000 0.266 0.240
18 0.000 0.807 0.372
19 0.000 0.057 0.115
20 0.000 0.027 0.513
21 0.500 0.113 0.806
22 0.000 0.574 0.661
23 0.500 0.007 0.984
24 0.500 0.521 0.505
25 0.000 0.158 0.949
26 0.500 0.762 0.239
27 0.000 0.933 0.241
28 0.000 0.476 0.371
29 0.000 0.721 0.108
30 0.000 0.683 0.512

Each line gives the elements on the shared sites in that order, the space group before relaxing if it isn't P1, the number of arrangements that symmetry makes the same as this one, the relaxed volume in Å³/atom, and the energy in meV per atom above the lowest state of Na4SrTe2F2 that the search found. These are the 100 lowest of the 1090, in no order.

Sr Na Sr Na Na Na Na Na Sr Na Sr Sr Na Na Na Na Na Na Na Na Sr Na Na Na Na Na Na Na Na Na, Pm, ×1, 22.28, +10.7
Sr Na Na Na Na Na Na Na Na Na Na Sr Na Na Sr Na Na Na Na Na Sr Sr Na Na Sr Na Na Na Na Na, Pm, ×1, 22.19, +10.6
Sr Na Na Na Na Na Na Na Na Na Sr Na Na Na Na Na Na Na Na Na Sr Sr Na Na Sr Na Na Na Sr Na, Pm, ×1, 22.22, +8.6
Sr Sr Na Na Sr Na Na Na Na Na Na Na Sr Na Na Na Na Na Na Na Sr Na Na Na Sr Na Na Na Na Na, Pm, ×1, 22.36, +10.3
Sr Na Na Na Na Na Na Na Sr Na Sr Na Na Na Na Na Na Na Na Na Sr Sr Sr Na Na Na Na Na Na Na, Pm, ×1, 22.28, +10.7
Sr Sr Sr Na Na Na Na Na Na Na Sr Na Na Na Sr Na Na Na Na Na Sr Na Na Na Na Na Na Na Na Na, Pm, ×1, 22.30, +8.8
Sr Na Na Na Na Na Na Na Na Na Sr Sr Na Na Na Na Na Na Na Na Sr Na Sr Na Sr Na Na Na Na Na, Pm, ×1, 22.31, +10.3
Na Na Na Na Sr Na Na Na Na Na Sr Sr Na Na Na Na Na Na Na Na Sr Sr Na Na Sr Na Na Na Na Na, Pm, ×1, 22.14, +8.4
Sr Sr Sr Na Na Na Na Na Na Na Na Na Na Na Na Na Na Na Na Na Sr Sr Na Na Sr Na Na Na Na Na, Pm, ×1, 22.23, +6.2
Sr Na Sr Na Na Na Na Na Na Na Sr Na Na Na Na Na Na Na Na Na Sr Sr Sr Na Na Na Na Na Na Na, Pm, ×1, 22.19, +10.2
Sr Na Sr Na Na Na Na Na Na Na Sr Na Na Na Na Na Na Na Na Na Sr Sr Na Na Sr Na Na Na Na Na, Pm, ×1, 22.17, +6.9
Sr Na Na Na Sr Na Na Na Na Na Sr Sr Sr Na Na Na Na Na Na Na Sr Na Na Na Na Na Na Na Na Na, Pm, ×1, 22.13, +7.1
Sr Na Na Na Na Na Na Na Na Na Sr Sr Na Na Sr Na Na Na Sr Na Sr Na Na Na Na Na Na Na Na Na, Pm, ×1, 22.22, +8.9
Sr Na Na Na Sr Na Na Na Sr Na Sr Na Na Na Na Na Na Na Na Na Sr Sr Na Na Na Na Na Na Na Na, Pm, ×1, 22.23, +8.8
Na Sr Na Na Na Na Na Na Na Na Sr Sr Na Na Sr Na Na Na Na Na Sr Na Sr Na Na Na Na Na Na Na, Pm, ×1, 22.26, +8.1
Sr Na Na Na Na Na Na Na Na Na Sr Sr Sr Na Na Na Na Na Na Na Sr Na Na Na Sr Na Na Na Na Na, Pm, ×1, 22.30, +8.8
Sr Na Na Na Na Na Na Na Na Na Sr Sr Sr Na Na Na Na Na Na Na Sr Na Sr Na Na Na Na Na Na Na, Pm, ×1, 22.19, +10.2
Na Na Na Na Sr Na Na Na Na Na Sr Sr Sr Na Na Na Na Na Na Na Sr Sr Na Na Na Na Na Na Na Na, Pm, ×1, 22.20, +8.8
Sr Sr Sr Na Na Na Na Na Na Na Sr Na Na Na Na Na Na Na Sr Na Sr Na Na Na Na Na Na Na Na Na, Pm, ×1, 22.28, +10.7
Sr Sr Na Na Na Na Na Na Na Na Sr Na Na Na Sr Na Na Na Na Na Na Sr Sr Na Na Na Na Na Na Na, Pm, ×1, 22.29, +8.3
Sr Na Na Na Sr Na Na Na Na Na Sr Sr Na Na Na Na Na Na Na Na Sr Na Na Na Sr Na Na Na Na Na, Pm, ×1, 22.15, +6.6
Sr Na Na Na Sr Na Na Na Na Na Sr Sr Sr Na Na Na Na Na Na Na Na Na Sr Na Na Na Na Na Na Na, Pm, ×1, 22.34, +10.5
Na Na Na Na Na Na Na Na Na Na Sr Na Na Na Sr Na Na Na Na Na Sr Sr Sr Na Sr Na Na Na Na Na, Pm, ×1, 22.39, +9.7
Na Na Sr Na Na Na Na Na Na Na Sr Sr Na Na Sr Na Na Na Na Na Sr Na Sr Na Na Na Na Na Na Na, Pm, ×1, 22.35, +10.6
Sr Sr Sr Na Na Na Na Na Na Na Sr Sr Na Na Na Na Na Na Na Na Na Na Na Na Sr Na Na Na Na Na, Pm, ×1, 22.14, +9.3
Sr Sr Na Na Sr Na Na Na Sr Na Sr Na Na Na Na Na Na Na Na Na Sr Na Na Na Na Na Na Na Na Na, Pm, ×1, 22.22, +8.6
Sr Sr Na Na Sr Na Na Na Na Na Sr Na Na Na Na Na Na Na Na Na Sr Sr Na Na Na Na Na Na Na Na, Pm, ×1, 22.22, +10.4
Sr Sr Na Na Sr Na Na Na Na Na Sr Na Sr Na Na Na Na Na Na Na Na Sr Na Na Na Na Na Na Na Na, Pm, ×1, 22.26, +8.1
Sr Na Na Na Na Na Na Na Na Na Sr Sr Sr Na Sr Na Na Na Na Na Sr Na Na Na Na Na Na Na Na Na, Pm, ×1, 22.30, +8.7
Na Na Na Na Na Na Na Na Na Na Sr Sr Na Na Sr Na Na Na Na Na Sr Sr Sr Na Na Na Na Na Na Na, Pm, ×1, 22.23, +6.2
Na Na Na Na Na Na Na Na Na Na Sr Sr Sr Na Sr Na Na Na Na Na Na Sr Sr Na Na Na Na Na Na Na, Pm, ×1, 22.40, +10.6
Sr Na Na Na Sr Na Na Na Na Na Sr Sr Na Na Sr Na Na Na Na Na Sr Na Na Na Na Na Na Na Na Na, Pm, ×1, 22.13, +6.5
Sr Sr Sr Na Na Na Na Na Na Na Sr Na Na Na Na Na Na Na Na Na Sr Na Na Na Sr Na Na Na Na Na, Pm, ×1, 22.18, +5.9
Sr Sr Sr Na Na Na Na Na Na Na Sr Na Na Na Na Na Na Na Na Na Sr Na Sr Na Na Na Na Na Na Na, Pm, ×1, 22.15, +9.7
Sr Sr Na Na Na Na Na Na Na Na Sr Na Na Na Na Na Na Na Na Na Sr Na Na Na Sr Na Na Na Sr Na, Pm, ×1, 22.23, +8.8
Sr Sr Na Na Sr Na Na Na Sr Na Sr Na Na Na Na Na Na Na Na Na Na Na Sr Na Na Na Na Na Na Na, Pm, ×1, 22.41, +9.3
Sr Na Na Na Na Na Na Na Na Na Sr Sr Na Na Sr Na Na Na Na Na Sr Na Na Na Sr Na Na Na Na Na, Pm, ×1, 22.14, +6.2
Sr Na Na Na Na Na Na Na Na Na Sr Sr Na Na Sr Na Na Na Na Na Sr Na Sr Na Na Na Na Na Na Na, Pm, ×1, 22.12, +7.3
Sr Na Na Na Na Na Na Na Na Na Sr Sr Sr Na Sr Na Na Na Na Na Na Na Sr Na Na Na Na Na Na Na, Pm, ×1, 22.34, +10.6
Sr Na Na Na Sr Na Na Na Na Na Sr Sr Na Na Sr Na Na Na Na Na Na Na Sr Na Na Na Na Na Na Na, Pm, ×1, 22.36, +10.3
Sr Sr Na Na Na Na Na Na Na Na Sr Na Na Na Na Na Na Na Na Na Sr Sr Na Na Sr Na Na Na Na Na, Pm, ×1, 22.22, +10.5
Sr Sr Sr Na Na Na Na Na Na Na Na Na Na Na Sr Na Na Na Na Na Sr Sr Na Na Na Na Na Na Na Na, Pm, ×1, 22.28, +9.4
Sr Sr Na Na Na Na Na Na Na Na Sr Na Sr Na Na Na Na Na Na Na Sr Na Sr Na Na Na Na Na Na Na, Pm, ×1, 22.19, +10.3
Na Na Na Na Na Na Na Na Na Na Sr Sr Na Na Sr Na Na Na Na Na Sr Na Sr Na Sr Na Na Na Na Na, Pm, ×1, 22.36, +10.1
Na Sr Sr Na Na Na Na Na Na Na Sr Sr Na Na Na Na Na Na Na Na Sr Na Na Na Sr Na Na Na Na Na, Pm, ×1, 22.28, +8.3
Sr Sr Na Na Sr Na Na Na Na Na Sr Na Sr Na Na Na Na Na Na Na Na Na Sr Na Na Na Na Na Na Na, Pm, ×1, 22.35, +10.6
Sr Sr Na Na Sr Na Na Na Na Na Sr Na Na Na Na Na Na Na Na Na Sr Na Sr Na Na Na Na Na Na Na, Pm, ×1, 22.29, +8.7
Sr Na Na Na Na Na Na Na Na Na Sr Sr Na Na Sr Na Na Na Na Na Na Sr Sr Na Na Na Na Na Na Na, Pm, ×1, 22.26, +8.2
Sr Na Na Na Na Na Na Na Na Na Na Na Sr Na Na Na Na Na Na Na Sr Sr Na Na Sr Na Na Na Sr Na, Pm, ×1, 22.41, +9.3
Sr Sr Na Na Sr Na Na Na Na Na Sr Na Na Na Na Na Na Na Na Na Sr Na Na Na Sr Na Na Na Na Na, Pm, ×1, 22.14, +6.5
Sr Sr Na Na Sr Na Na Na Na Na Sr Sr Sr Na Na Na Na Na Na Na Na Na Na Na Na Na Na Na Na Na, Pm, ×1, 22.22, +6.2
Sr Na Na Na Na Na Na Na Na Na Sr Na Sr Na Sr Na Na Na Na Na Sr Sr Na Na Na Na Na Na Na Na, Pm, ×1, 22.30, +9.2
Sr Sr Na Na Na Na Na Na Na Na Sr Na Na Na Sr Na Na Na Sr Na Sr Na Na Na Na Na Na Na Na Na, Pm, ×1, 22.23, +8.8
Sr Sr Na Na Sr Na Na Na Na Na Na Na Na Na Sr Na Na Na Na Na Sr Sr Na Na Na Na Na Na Na Na, Pm, ×1, 22.15, +8.4
Sr Sr Na Na Na Na Na Na Na Na Sr Sr Na Na Na Na Na Na Na Na Na Na Sr Na Sr Na Na Na Na Na, Pm, ×1, 22.28, +9.4
Sr Na Na Na Sr Na Na Na Na Na Sr Na Na Na Sr Na Na Na Na Na Sr Sr Na Na Na Na Na Na Na Na, Pm, ×1, 22.15, +6.6
Na Sr Na Na Sr Na Na Na Na Na Sr Na Na Na Na Na Na Na Na Na Sr Sr Sr Na Na Na Na Na Na Na, Pm, ×1, 22.34, +10.6
Sr Sr Na Na Na Na Na Na Na Na Sr Na Na Na Na Na Na Na Na Na Sr Na Sr Na Sr Na Na Na Na Na, Pm, ×1, 22.30, +9.2
Sr Sr Na Na Sr Na Na Na Na Na Sr Na Sr Na Na Na Na Na Na Na Sr Na Na Na Na Na Na Na Na Na, Pm, ×1, 22.12, +7.3
Sr Na Sr Na Na Na Na Na Na Na Na Sr Na Na Na Na Na Na Na Na Sr Sr Na Na Sr Na Na Na Na Na, Pm, ×1, 22.26, +8.1
Sr Na Na Na Na Na Na Na Na Na Sr Sr Na Na Sr Na Na Na Na Na Sr Sr Na Na Na Na Na Na Na Na, Pm, ×1, 22.23, +10.5
Sr Sr Na Na Na Na Na Na Na Na Na Na Na Na Sr Na Na Na Na Na Sr Sr Sr Na Na Na Na Na Na Na, Pm, ×1, 22.15, +9.3
Sr Na Na Na Na Na Na Na Na Na Sr Na Na Na Sr Na Na Na Na Na Sr Sr Na Na Sr Na Na Na Na Na, Pm, ×1, 22.13, +6.5
Sr Na Na Na Na Na Na Na Na Na Sr Na Na Na Sr Na Na Na Na Na Sr Sr Sr Na Na Na Na Na Na Na, Pm, ×1, 22.18, +5.9
Sr Sr Na Na Sr Na Na Na Na Na Sr Sr Na Na Na Na Na Na Na Na Na Na Na Na Sr Na Na Na Na Na, Pm, ×1, 22.15, +8.4
Sr Sr Na Na Na Na Na Na Na Na Sr Sr Sr Na Na Na Na Na Na Na Na Na Sr Na Na Na Na Na Na Na, Pm, ×1, 22.14, +10.6
Sr Na Sr Na Sr Na Na Na Na Na Na Na Sr Na Na Na Na Na Na Na Sr Sr Na Na Na Na Na Na Na Na, Pm, ×1, 22.34, +10.4
Sr Sr Na Na Na Na Na Na Na Na Sr Sr Sr Na Na Na Na Na Na Na Na Na Na Na Sr Na Na Na Na Na, Pm, ×1, 22.27, +9.4
Sr Sr Na Na Na Na Na Na Na Na Sr Na Sr Na Sr Na Na Na Na Na Na Na Sr Na Na Na Na Na Na Na, Pm, ×1, 22.34, +10.4
Sr Sr Na Na Na Na Na Na Na Na Sr Na Na Na Sr Na Na Na Na Na Sr Na Sr Na Na Na Na Na Na Na, Pm, ×1, 22.18, +5.8
Sr Na Na Na Na Na Na Na Na Na Sr Sr Na Na Na Na Na Na Na Na Sr Na Na Na Sr Na Na Na Sr Na, Pm, ×1, 22.23, +8.8
Sr Sr Na Na Na Na Na Na Na Na Sr Na Na Na Sr Na Na Na Na Na Sr Na Na Na Sr Na Na Na Na Na, Pm, ×1, 22.15, +6.6
Sr Sr Na Na Sr Na Na Na Na Na Sr Na Na Na Sr Na Na Na Na Na Na Na Sr Na Na Na Na Na Na Na, Pm, ×1, 22.39, +9.6
Sr Sr Sr Na Sr Na Na Na Na Na Na Na Sr Na Na Na Na Na Na Na Sr Na Na Na Na Na Na Na Na Na, Pm, ×1, 22.35, +10.6
Sr Na Na Na Na Na Na Na Na Na Sr Na Na Na Na Na Na Na Na Na Sr Sr Sr Na Sr Na Na Na Na Na, Pm, ×1, 22.29, +8.7
Sr Sr Na Na Sr Na Na Na Na Na Sr Sr Na Na Sr Na Na Na Na Na Na Na Na Na Na Na Na Na Na Na, Pm, ×1, 22.22, +9.9
Sr Sr Na Na Sr Na Na Na Na Na Na Na Sr Na Na Na Na Na Na Na Sr Sr Na Na Na Na Na Na Na Na, Pm, ×1, 22.22, +6.3
Sr Sr Sr Na Na Na Na Na Na Na Na Sr Na Na Na Na Na Na Na Na Sr Na Na Na Sr Na Na Na Na Na, Pm, ×1, 22.30, +8.2
Sr Sr Na Na Na Na Na Na Na Na Sr Sr Na Na Sr Na Na Na Na Na Sr Na Na Na Na Na Na Na Na Na, Pm, ×1, 22.22, +10.4
Sr Na Sr Na Na Na Na Na Na Na Sr Sr Na Na Na Na Na Na Na Na Sr Na Sr Na Na Na Na Na Na Na, Pm, ×1, 22.20, +10.3
Sr Na Sr Na Na Na Na Na Na Na Sr Sr Na Na Na Na Na Na Na Na Sr Na Na Na Sr Na Na Na Na Na, Pm, ×1, 22.18, +5.8
Sr Na Na Na Sr Na Na Na Na Na Sr Na Sr Na Na Na Na Na Na Na Sr Sr Na Na Na Na Na Na Na Na, Pm, ×1, 22.18, +5.8
Sr Na Na Na Na Na Na Na Na Na Sr Sr Sr Na Na Na Na Na Na Na Sr Na Na Na Na Na Na Na Sr Na, Pm, ×1, 22.28, +10.7
Sr Na Na Na Na Na Na Na Na Na Sr Na Na Na Sr Na Na Na Sr Na Sr Sr Na Na Na Na Na Na Na Na, Pm, ×1, 22.24, +8.8
Sr Na Na Na Sr Na Na Na Na Na Sr Sr Sr Na Na Na Na Na Na Na Na Sr Na Na Na Na Na Na Na Na, Pm, ×1, 22.29, +8.2
Sr Na Na Na Sr Na Na Na Sr Na Sr Sr Na Na Na Na Na Na Na Na Sr Na Na Na Na Na Na Na Na Na, Pm, ×1, 22.22, +9.4
Na Sr Sr Na Na Na Na Na Na Na Na Na Na Na Na Na Na Na Na Na Sr Sr Sr Na Sr Na Na Na Na Na, Pm, ×1, 22.40, +10.6
Sr Sr Sr Na Sr Na Na Na Na Na Na Na Na Na Na Na Na Na Na Na Sr Na Na Na Sr Na Na Na Na Na, Pm, ×1, 22.39, +9.7
Sr Sr Na Na Sr Na Na Na Na Na Sr Na Na Na Sr Na Na Na Na Na Sr Na Na Na Na Na Na Na Na Na, Pm, ×1, 22.14, +6.3
Sr Sr Na Na Sr Na Na Na Na Na Sr Na Sr Na Sr Na Na Na Na Na Na Na Na Na Na Na Na Na Na Na, Pm, ×1, 22.35, +10.1
Na Na Sr Na Na Na Na Na Na Na Sr Na Na Na Na Na Na Na Na Na Sr Sr Sr Na Sr Na Na Na Na Na, Pm, ×1, 22.34, +10.6
Na Na Sr Na Na Na Na Na Na Na Sr Sr Na Na Na Na Na Na Na Na Sr Sr Sr Na Na Na Na Na Na Na, Pm, ×1, 22.15, +10.6
Na Na Na Na Na Na Na Na Na Na Sr Na Na Na Na Na Na Na Na Na Sr Sr Sr Na Sr Na Na Na Sr Na, Pm, ×1, 22.41, +9.4
Sr Na Na Na Na Na Na Na Na Na Sr Na Sr Na Na Na Na Na Na Na Sr Sr Sr Na Na Na Na Na Na Na, Pm, ×1, 22.15, +9.7
Na Na Sr Na Na Na Na Na Na Na Sr Sr Na Na Na Na Na Na Na Na Sr Sr Na Na Sr Na Na Na Na Na, Pm, ×1, 22.23, +6.2
Sr Na Sr Na Na Na Na Na Na Na Sr Sr Sr Na Na Na Na Na Na Na Sr Na Na Na Na Na Na Na Na Na, Pm, ×1, 22.14, +9.7
Sr Sr Na Na Na Na Na Na Na Na Sr Sr Na Na Sr Na Na Na Na Na Na Na Sr Na Na Na Na Na Na Na, Pm, ×1, 22.23, +6.2
Sr Na Na Na Sr Na Na Na Na Na Sr Na Na Na Na Na Na Na Na Na Sr Sr Na Na Sr Na Na Na Na Na, Pm, ×1, 22.14, +6.3
Sr Na Na Na Sr Na Na Na Na Na Sr Na Na Na Na Na Na Na Na Na Sr Sr Sr Na Na Na Na Na Na Na, Pm, ×1, 22.30, +8.8
Sr Sr Na Na Na Na Na Na Na Na Sr Sr Na Na Sr Na Na Na Na Na Na Na Na Na Sr Na Na Na Na Na, Pm, ×1, 22.15, +8.4

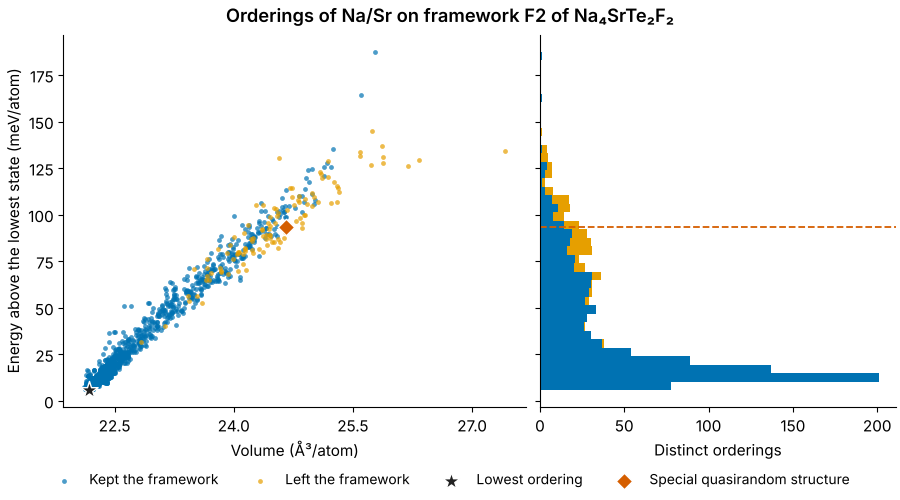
A sample of 1,090 orderings of Na/Sr in the 54-atom cell of framework F2, weighted towards low energies, lies from +5.8 to +187.5 meV/atom once relaxed. The special quasirandom structure lies at +93.5. In 112 the atoms left the framework.
